# The gap against temperature: TaVAu2O6, polymorph F2

The nominal charges in TaVAu2O6 are Ta +5, V +5, Au +1 and O -2.

## The gap against temperature of TaVAu2O6 in polymorph F2

Structure: F2-1 (C2/m), 20 atoms; these results are for that ordering alone

Atoms move even at 0 K, and that moves the band edges. The shift is found here by freezing the motion. In a supercell every phonon is given its root mean square amplitude at a temperature, with a random sign, and DFT gives the levels of that one arrangement. Each pattern of signs is calculated forward and reversed, which cancels every term that is odd in the displacements, and several patterns show how much is left of the cross terms between modes. The same signs serve at every temperature. Freezing the atoms is sound between levels that lie far more than a phonon's energy apart, and is rough for closer ones.

The levels are from VASP with r²SCAN+rVV10 at a cutoff of 500 eV. The density is summed at the one wave vector (¼, ¼, ¼) of the supercell, which can split degenerate levels a little, and the wave vectors of the band edges are added with no weight. The weighted point alone sets the Fermi level, so the occupations that VASP prints at the others mean nothing, and the edges are found by counting bands. Only differences from the same supercell at rest are used. A single edge's shift is measured from the cell's mean electrostatic potential, and only the gap's is free of that reference.

### The supercells and their phonons

A displaced supercell samples only the phonons whose waves fit it, so it should be wide in every direction. Among the multiples of the cell of its size, the roundest was taken, and a smaller one to show how much the size matters.

| Supercell | Atoms | Rows, in the cell's vectors | Lengths (Å) | Volume (Å³) |
| --- | --- | --- | --- | --- |
| Main | 120 | 2 1 0; 0 −1 1; 0 −2 −1 | 12.09, 12.42, 12.42 | 1599 |
| Small | 40 | −1 −1 0; −1 1 0; 0 0 −1 | 7.85, 7.85, 9.35 | 533 |

The phonons come from PET-MAD, a potential learned from r²SCAN, which is the one meant here unless another is named, by displacements of 0.02 Å at DFT's lattice. Its atoms were first relaxed, and moved by at most 0.016 Å. The modes are then laid on DFT's own positions. All of that took 90 s of wall time on 16 virtual x86-64 CPUs (AMD EPYC), loading included. The main supercell has 357 modes besides the translations, all real. Their frequencies in THz are:

```
1.45 1.45 1.61 1.61 1.61 1.63 1.70 1.76 1.76 1.82 1.83 1.83 1.83 1.91 1.91 1.93
1.96 1.96 1.99 1.99 2.07 2.08 2.08 2.09 2.11 2.13 2.13 2.16 2.19 2.29 2.29 2.29
2.29 2.32 2.32 2.33 2.36 2.39 2.39 2.41 2.42 2.42 2.49 2.49 2.51 2.51 2.59 2.59
2.63 2.71 2.71 2.73 2.81 2.82 2.83 2.83 2.86 2.86 2.87 2.87 3.03 3.06 3.06 3.16
3.20 3.26 3.26 3.31 3.37 3.37 3.39 3.39 3.46 3.46 3.46 3.52 3.52 3.55 3.55 3.63
3.63 3.73 3.76 3.76 3.78 3.90 3.90 4.13 4.41 4.41 4.49 4.49 4.49 4.51 4.55 4.55
4.60 4.60 4.72 4.76 4.88 4.88 5.00 5.05 5.05 5.09 5.10 5.26 5.26 5.29 5.32 5.35
5.39 5.39 5.39 5.41 5.41 5.46 5.46 5.56 5.63 5.63 5.71 5.71 5.75 5.94 5.94 6.08
6.08 6.24 6.26 6.26 6.30 6.32 6.32 6.36 6.43 6.43 6.48 6.50 6.56 6.56 6.63 6.63
6.64 6.71 6.71 6.76 6.83 6.83 6.84 6.84 6.84 6.94 6.95 7.04 7.04 7.04 7.06 7.06
7.08 7.24 7.24 7.38 7.38 7.47 7.47 7.48 7.58 7.58 7.74 7.75 7.75 7.87 7.87 7.89
7.99 7.99 8.00 8.00 8.02 8.27 8.33 8.33 8.35 8.35 8.40 8.62 8.63 8.64 8.66 8.66
8.72 8.80 8.80 8.89 9.13 9.13 9.21 9.21 9.21 9.26 9.26 9.35 9.38 9.56 9.56 9.71
9.91 9.91 9.95 9.95 9.99 10.04 10.04 10.17 10.24 10.24 10.29 10.34 10.34 10.35 10.41 10.43
10.53 10.53 10.71 10.71 10.72 10.72 10.84 10.88 10.88 10.90 10.94 10.94 11.17 11.40 11.40 11.40
11.42 11.42 11.47 11.93 11.96 12.27 12.27 12.28 12.28 12.42 12.42 12.46 12.46 12.49 12.53 12.79
13.07 13.07 13.08 13.08 13.12 14.02 14.02 14.08 14.08 14.24 14.26 14.26 14.33 14.33 14.44 14.58
14.58 14.58 14.61 14.61 14.64 14.68 15.54 15.54 15.55 15.59 15.59 15.60 15.61 18.27 18.40 19.37
19.37 19.39 19.45 19.45 19.49 19.75 19.75 19.82 19.82 20.00 20.05 20.10 20.10 20.34 20.34 20.49
20.75 20.82 20.82 20.94 20.94 21.61 22.08 22.48 22.48 22.58 22.58 23.72 23.72 24.31 24.31 24.41
24.41 24.62 24.62 24.64 24.64 24.83 24.83 24.85 25.13 25.13 25.14 25.27 25.27 25.63 25.67 25.67
25.71 25.71 25.72 25.73 25.73 25.82 25.82 25.89 26.04 27.90 27.98 28.27 28.27 28.37 28.37 28.66
28.66 28.77 28.77 29.05 29.30
```

A mode of angular frequency ω has the mean square amplitude σ² = (ħ/2ω) coth(ħω/2kT), in coordinates weighted by the square root of the mass. Summed over the modes, that gives each element's root mean square displacement along one axis, in pm:

| T (K) | O | V | Ta | Au |
| --- | --- | --- | --- | --- |
| 0 | 5.8 | 3.7 | 2.7 | 3.1 |
| 75 | 6.0 | 4.0 | 3.2 | 3.9 |
| 150 | 6.8 | 4.8 | 4.0 | 5.2 |
| 300 | 8.6 | 6.3 | 5.5 | 7.2 |
| 600 | 11.7 | 8.8 | 7.8 | 10.2 |

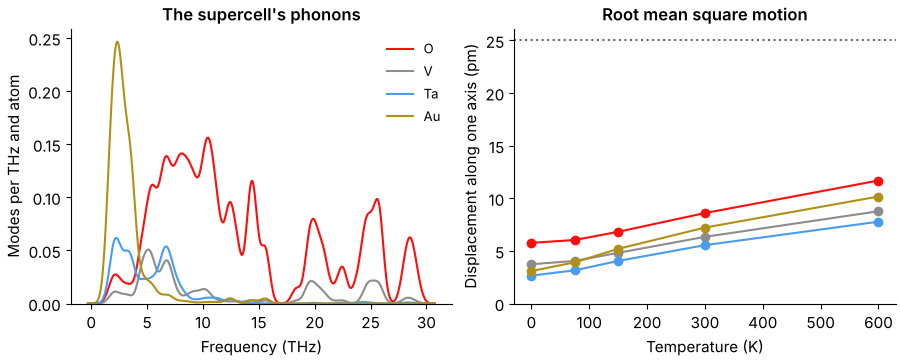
The phonons from which the supercell of 120 atoms is displaced, divided among the elements by their shares of each mode's kinetic energy (left), and each element's harmonic motion (right). Temperatures at which any element passes the dotted line aren't used.

Harmonic motion is taken as a guide only up to 25 pm, and the supercells are displaced as at 0, 300 and 600 K.

### The main supercell, of 120 atoms

At rest its 1200 electrons fill 600 bands. VASP's settings, its cycles and its levels round the gap were:

```
ENCUT = 500
EDIFF = 3.6e-05
NBANDS = 708
ISMEAR = 0
SIGMA = 0.02
METAGGA = R2SCAN
LUSE_VDW = True
BPARAM = 11.95
CPARAM = 0.0093
ISYM = -1
```

```
       N       E                     dE             d eps       ncg     rms          rms(c)
DAV:   1    -0.264210852583E+04   -0.26421E+04   -0.38130E+01  5025   0.370E+01    0.125E+02
DAV:   2    -0.264454440492E+04   -0.24359E+01   -0.25076E+01  5295   0.500E+01    0.840E+01
DAV:   3    -0.267191671791E+04   -0.27372E+02   -0.77079E+01  5130   0.111E+02    0.549E+01
DAV:   4    -0.263861685631E+04    0.33300E+02   -0.18976E+01  5175   0.324E+01    0.164E+01
DAV:   5    -0.263499098385E+04    0.36259E+01   -0.62295E+00  5310   0.160E+01    0.463E+00
DAV:   6    -0.263493318505E+04    0.57799E-01   -0.12989E+00  5700   0.534E+00    0.249E+00
DAV:   7    -0.263494234469E+04   -0.91596E-02   -0.16338E-01  5190   0.260E+00    0.193E+00
DAV:   8    -0.263496417061E+04   -0.21826E-01   -0.33423E-02  5040   0.198E+00    0.215E+00
DAV:   9    -0.263500543801E+04   -0.41267E-01   -0.24706E-02  5475   0.101E+00    0.236E+00
DAV:  10    -0.263494003264E+04    0.65405E-01   -0.45496E-02  5295   0.225E+00    0.104E+00
DAV:  11    -0.263493801901E+04    0.20136E-02   -0.27087E-02  5340   0.653E-01    0.563E-01
DAV:  12    -0.263493788508E+04    0.13392E-03   -0.20963E-03  5190   0.201E-01    0.450E-01
DAV:  13    -0.263493763865E+04    0.24644E-03   -0.98161E-04  4740   0.124E-01    0.180E-01
DAV:  14    -0.263493768427E+04   -0.45625E-04   -0.58965E-04  4785   0.113E-01    0.993E-02
DAV:  15    -0.263493767984E+04    0.44268E-05   -0.55893E-05  2340   0.526E-02
   1 F= -.26349377E+04 E0= -.26349377E+04  d E =-.679409E-15
```

```
 k-point     2 :       0.0000   -0.5000   -0.5000
  band No.  band energies     occupation
    595       4.6816      2.00000
    596       4.7466      2.00000
    597       4.8133      2.00000
    598       4.9720      2.00000
    599       5.0903      0.09065
    600       5.3819      0.00000
    601       6.1998      0.00000
    602       6.3587      0.00000
    603       6.3588      0.00000
    604       6.3650      0.00000
    605       6.3650      0.00000
    606       6.5300      0.00000
```

In the supercell's zone the valence edge lies at (0, −0.5, −0.5), and the conduction edge at (0, −0.5, −0.5). The gap at rest is 6.1998 − 5.3819 = 0.8179 eV, the energy is −2634.9377 eV, and the root mean square force 0.017 eV/Å.

Vibrations mix levels that are closer than a phonon's energy, which here reaches 121 meV. So each edge is followed as the mean of a group of levels, cut off at the widest spacing that starts within 100 meV of the edge and ends beyond 35 meV. That is one level for the valence edge, at 5.3819 eV, and one level for the conduction edge, at 6.1998 eV. Their separation at rest is 0.8179 eV, and its change is taken as the gap's shift.

#### Main supercell at 0 K

Pattern 1, forward: 13 cycles, energy −2630.9635 eV, root mean square force 0.913 eV/Å.

```
 k-point     2 :       0.0000   -0.5000   -0.5000
  band No.  band energies     occupation
    595       4.7438      2.00000
    596       4.8092      2.00000
    597       4.8653      2.00000
    598       5.0567      2.00000
    599       5.1179      2.00000
    600       5.3940      0.00000
    601       6.2242      0.00000
    602       6.3101      0.00000
    603       6.3473      0.00000
    604       6.4133      0.00000
    605       6.4251      0.00000
    606       6.4810      0.00000
```

Pattern 1, reversed: 15 cycles, energy −2630.9774 eV, root mean square force 0.857 eV/Å.

```
 k-point     2 :       0.0000   -0.5000   -0.5000
  band No.  band energies     occupation
    595       4.6478      2.00000
    596       4.6650      2.00000
    597       4.7549      2.00000
    598       4.9163      2.00000
    599       5.0488      0.02138
    600       5.3384      0.00000
    601       6.0798      0.00000
    602       6.1809      0.00000
    603       6.2198      0.00000
    604       6.2484      0.00000
    605       6.2985      0.00000
    606       6.4051      0.00000
```

Pattern 2, forward: 16 cycles, energy −2630.9836 eV, root mean square force 0.858 eV/Å.

```
 k-point     2 :       0.0000   -0.5000   -0.5000
  band No.  band energies     occupation
    595       4.6607      2.00000
    596       4.7143      2.00000
    597       4.8199      2.00000
    598       4.9307      2.00000
    599       5.0710      2.00000
    600       5.3873      0.00000
    601       6.1044      0.00000
    602       6.2543      0.00000
    603       6.2700      0.00000
    604       6.2936      0.00000
    605       6.3370      0.00000
    606       6.4422      0.00000
```

Pattern 2, reversed: 15 cycles, energy −2631.0146 eV, root mean square force 0.871 eV/Å.

```
 k-point     2 :       0.0000   -0.5000   -0.5000
  band No.  band energies     occupation
    595       4.7406      2.00000
    596       4.8015      2.00000
    597       4.8420      2.00000
    598       5.0167      2.00000
    599       5.1053      2.00000
    600       5.3603      0.22889
    601       6.1821      0.00000
    602       6.2836      0.00000
    603       6.3103      0.00000
    604       6.3348      0.00000
    605       6.4053      0.00000
    606       6.4387      0.00000
```

Pattern 3, forward: 16 cycles, energy −2631.0710 eV, root mean square force 0.855 eV/Å.

```
 k-point     2 :       0.0000   -0.5000   -0.5000
  band No.  band energies     occupation
    595       4.6405      2.00000
    596       4.6683      2.00000
    597       4.7513      2.00000
    598       4.8942      2.00000
    599       5.0085      2.00000
    600       5.3018      1.69374
    601       6.1104      0.00000
    602       6.1996      0.00000
    603       6.2311      0.00000
    604       6.2819      0.00000
    605       6.3041      0.00000
    606       6.4448      0.00000
```

Pattern 3, reversed: 16 cycles, energy −2630.9479 eV, root mean square force 0.889 eV/Å.

```
 k-point     2 :       0.0000   -0.5000   -0.5000
  band No.  band energies     occupation
    595       4.7617      2.00000
    596       4.8014      2.00000
    597       4.8932      2.00000
    598       5.0446      2.00000
    599       5.1371      2.00000
    600       5.4443      0.00000
    601       6.1744      0.00000
    602       6.1835      0.00000
    603       6.2438      0.00000
    604       6.3015      0.00000
    605       6.3118      0.00000
    606       6.4434      0.00000
```

| Pattern | Separation, forward (eV) | Reversed (eV) | Their mean (eV) | Less that at rest (meV) | Valence edge's shift (meV) | Conduction edge's shift (meV) |
| --- | --- | --- | --- | --- | --- | --- |
| 1 | 0.8302 | 0.7414 | 0.7858 | −32.1 | −15.7 | −47.8 |
| 2 | 0.7171 | 0.8218 | 0.7695 | −48.4 | −8.1 | −56.5 |
| 3 | 0.8086 | 0.7301 | 0.7694 | −48.5 | −8.8 | −57.4 |

The mean shift of the gap is −43.0 meV, with a standard error of 5.5 meV over the 3 patterns.

#### Main supercell at 300 K

Pattern 1, forward: 14 cycles, energy −2628.7022 eV, root mean square force 1.007 eV/Å.

```
 k-point     2 :       0.0000   -0.5000   -0.5000
  band No.  band energies     occupation
    595       4.7406      2.00000
    596       4.8303      2.00000
    597       4.8576      2.00000
    598       5.0598      2.00000
    599       5.1112      2.00000
    600       5.3733      0.00000
    601       6.2139      0.00000
    602       6.3011      0.00000
    603       6.3312      0.00000
    604       6.3860      0.00000
    605       6.4167      0.00000
    606       6.4747      0.00000
```

Pattern 1, reversed: 14 cycles, energy −2628.7187 eV, root mean square force 0.946 eV/Å.

```
 k-point     2 :       0.0000   -0.5000   -0.5000
  band No.  band energies     occupation
    595       4.6384      2.00000
    596       4.6650      2.00000
    597       4.7422      2.00000
    598       4.9055      2.00000
    599       5.0273      2.00000
    600       5.3057      1.72949
    601       6.0410      0.00000
    602       6.1331      0.00000
    603       6.1866      0.00000
    604       6.2231      0.00000
    605       6.2822      0.00000
    606       6.3570      0.00000
```

Pattern 2, forward: 15 cycles, energy −2628.7727 eV, root mean square force 0.928 eV/Å.

```
 k-point     2 :       0.0000   -0.5000   -0.5000
  band No.  band energies     occupation
    595       4.6684      2.00000
    596       4.7136      2.00000
    597       4.8231      2.00000
    598       4.9068      2.00000
    599       5.0529      2.00000
    600       5.3631      0.00000
    601       6.0733      0.00000
    602       6.2377      0.00000
    603       6.2461      0.00000
    604       6.2720      0.00000
    605       6.3437      0.00000
    606       6.4291      0.00000
```

Pattern 2, reversed: 15 cycles, energy −2628.8793 eV, root mean square force 0.924 eV/Å.

```
 k-point     2 :       0.0000   -0.5000   -0.5000
  band No.  band energies     occupation
    595       4.7491      2.00000
    596       4.7878      2.00000
    597       4.8377      2.00000
    598       4.9930      2.00000
    599       5.0824      2.00000
    600       5.3498      0.00544
    601       6.1721      0.00000
    602       6.2421      0.00000
    603       6.2870      0.00000
    604       6.3216      0.00000
    605       6.3946      0.00000
    606       6.4110      0.00000
```

Pattern 3, forward: 15 cycles, energy −2629.0162 eV, root mean square force 0.907 eV/Å.

```
 k-point     2 :       0.0000   -0.5000   -0.5000
  band No.  band energies     occupation
    595       4.6296      2.00000
    596       4.6683      2.00000
    597       4.7500      2.00000
    598       4.8613      2.00000
    599       4.9878      2.00000
    600       5.2748      0.35556
    601       6.0741      0.00000
    602       6.1470      0.00000
    603       6.1881      0.00000
    604       6.2675      0.00000
    605       6.2857      0.00000
    606       6.4149      0.00000
```

Pattern 3, reversed: 17 cycles, energy −2628.7192 eV, root mean square force 0.976 eV/Å.

```
 k-point     2 :       0.0000   -0.5000   -0.5000
  band No.  band energies     occupation
    595       4.7591      2.00000
    596       4.7980      2.00000
    597       4.8809      2.00000
    598       5.0287      2.00000
    599       5.1181      2.00000
    600       5.4140      0.00000
    601       6.1231      0.00000
    602       6.1390      0.00000
    603       6.2143      0.00000
    604       6.2663      0.00000
    605       6.2775      0.00000
    606       6.4223      0.00000
```

| Pattern | Separation, forward (eV) | Reversed (eV) | Their mean (eV) | Less that at rest (meV) | Valence edge's shift (meV) | Conduction edge's shift (meV) |
| --- | --- | --- | --- | --- | --- | --- |
| 1 | 0.8406 | 0.7353 | 0.7879 | −29.9 | −42.4 | −72.4 |
| 2 | 0.7102 | 0.8223 | 0.7662 | −51.6 | −25.4 | −77.1 |
| 3 | 0.7993 | 0.7091 | 0.7542 | −63.7 | −37.5 | −101.2 |

The mean shift of the gap is −48.4 meV, with a standard error of 9.9 meV over the 3 patterns.

#### Main supercell at 600 K

Pattern 1, forward: 15 cycles, energy −2624.4134 eV, root mean square force 1.239 eV/Å.

```
 k-point     2 :       0.0000   -0.5000   -0.5000
  band No.  band energies     occupation
    595       4.7466      2.00000
    596       4.8529      2.00000
    597       4.8671      2.00000
    598       5.0724      2.00000
    599       5.1084      1.99999
    600       5.3471      0.00000
    601       6.1612      0.00000
    602       6.2838      0.00000
    603       6.2884      0.00000
    604       6.3324      0.00000
    605       6.3948      0.00000
    606       6.4712      0.00000
```

Pattern 1, reversed: 14 cycles, energy −2624.4815 eV, root mean square force 1.162 eV/Å.

```
 k-point     2 :       0.0000   -0.5000   -0.5000
  band No.  band energies     occupation
    595       4.6049      2.00000
    596       4.6697      2.00000
    597       4.7180      2.00000
    598       4.8893      2.00000
    599       5.0013      1.99426
    600       5.2625      0.00000
    601       5.9662      0.00000
    602       6.0439      0.00000
    603       6.1119      0.00000
    604       6.1676      0.00000
    605       6.2187      0.00000
    606       6.3028      0.00000
```

Pattern 2, forward: 14 cycles, energy −2624.6544 eV, root mean square force 1.117 eV/Å.

```
 k-point     2 :       0.0000   -0.5000   -0.5000
  band No.  band energies     occupation
    595       4.6647      2.00000
    596       4.7062      2.00000
    597       4.8375      2.00000
    598       4.8836      2.00000
    599       5.0346      2.00000
    600       5.3384      0.00000
    601       6.0191      0.00000
    602       6.1905      0.00000
    603       6.2021      0.00000
    604       6.2359      0.00000
    605       6.3338      0.00000
    606       6.3864      0.00000
```

Pattern 2, reversed: 15 cycles, energy −2624.8640 eV, root mean square force 1.095 eV/Å.

```
 k-point     2 :       0.0000   -0.5000   -0.5000
  band No.  band energies     occupation
    595       4.7523      2.00000
    596       4.7814      2.00000
    597       4.8356      2.00000
    598       4.9697      2.00000
    599       5.0550      2.00000
    600       5.3331      1.99887
    601       6.1397      0.00000
    602       6.1860      0.00000
    603       6.2407      0.00000
    604       6.2949      0.00000
    605       6.3368      0.00000
    606       6.3913      0.00000
```

Pattern 3, forward: 16 cycles, energy −2625.2267 eV, root mean square force 1.064 eV/Å.

```
 k-point     2 :       0.0000   -0.5000   -0.5000
  band No.  band energies     occupation
    595       4.5983      2.00000
    596       4.6685      2.00000
    597       4.7316      2.00000
    598       4.8205      2.00000
    599       4.9511      2.00000
    600       5.2384      0.96650
    601       5.9885      0.00000
    602       6.0582      0.00000
    603       6.1370      0.00000
    604       6.2137      0.00000
    605       6.2514      0.00000
    606       6.3424      0.00000
```

Pattern 3, reversed: 17 cycles, energy −2624.5011 eV, root mean square force 1.196 eV/Å.

```
 k-point     2 :       0.0000   -0.5000   -0.5000
  band No.  band energies     occupation
    595       4.7628      2.00000
    596       4.8160      2.00000
    597       4.8805      2.00000
    598       5.0237      2.00000
    599       5.1029      2.00000
    600       5.3880      0.00000
    601       6.0411      0.00000
    602       6.0787      0.00000
    603       6.1578      0.00000
    604       6.1967      0.00000
    605       6.2335      0.00000
    606       6.3478      0.00000
```

| Pattern | Separation, forward (eV) | Reversed (eV) | Their mean (eV) | Less that at rest (meV) | Valence edge's shift (meV) | Conduction edge's shift (meV) |
| --- | --- | --- | --- | --- | --- | --- |
| 1 | 0.8141 | 0.7037 | 0.7589 | −59.0 | −77.1 | −136.1 |
| 2 | 0.6807 | 0.8066 | 0.7437 | −74.2 | −46.1 | −120.4 |
| 3 | 0.7501 | 0.6531 | 0.7016 | −116.3 | −68.7 | −185.0 |

The mean shift of the gap is −83.2 meV, with a standard error of 17.1 meV over the 3 patterns.

### The small supercell, of 40 atoms

At rest its 400 electrons fill 200 bands. VASP's settings, its cycles and its levels round the gap were:

```
ENCUT = 500
EDIFF = 1.2e-05
NBANDS = 236
ISMEAR = 0
SIGMA = 0.02
METAGGA = R2SCAN
LUSE_VDW = True
BPARAM = 11.95
CPARAM = 0.0093
ISYM = -1
```

```
       N       E                     dE             d eps       ncg     rms          rms(c)
DAV:   1    -0.882480766535E+03   -0.88248E+03   -0.20648E+01  1710   0.472E+01    0.735E+01
DAV:   2    -0.883243907538E+03   -0.76314E+00   -0.16868E+01  1650   0.611E+01    0.506E+01
DAV:   3    -0.885845856298E+03   -0.26019E+01   -0.45545E+01  1650   0.105E+02    0.341E+01
DAV:   4    -0.878997381040E+03    0.68485E+01   -0.46007E+00  1770   0.254E+01    0.789E+00
DAV:   5    -0.878221103512E+03    0.77628E+00   -0.17195E+00  1650   0.147E+01    0.225E+00
DAV:   6    -0.878234293921E+03   -0.13190E-01   -0.29709E-01  1875   0.359E+00    0.122E+00
DAV:   7    -0.878236011237E+03   -0.17173E-02   -0.34309E-02  1800   0.191E+00    0.904E-01
DAV:   8    -0.878234971285E+03    0.10400E-02   -0.77288E-03  1770   0.103E+00    0.615E-01
DAV:   9    -0.878237671008E+03   -0.26997E-02   -0.42392E-03  1815   0.732E-01    0.513E-01
DAV:  10    -0.878235151324E+03    0.25197E-02   -0.48709E-03  1710   0.871E-01    0.228E-01
DAV:  11    -0.878235186809E+03   -0.35485E-04   -0.83264E-04  1905   0.153E-01    0.117E-01
DAV:  12    -0.878235160544E+03    0.26266E-04   -0.12660E-04  1530   0.884E-02    0.786E-02
DAV:  13    -0.878235135229E+03    0.25315E-04   -0.59143E-05  1245   0.926E-02    0.356E-02
DAV:  14    -0.878235133625E+03    0.16040E-05   -0.19615E-05   810   0.532E-02
   1 F= -.87823513E+03 E0= -.87823513E+03  d E =-.150116-155
```

```
 k-point     2 :      -0.5000   -0.5000   -0.5000
  band No.  band energies     occupation
    195       3.7394      2.00000
    196       3.9004      2.00000
    197       4.6218      2.00000
    198       4.7388      2.00000
    199       4.9396      2.00000
    200       5.3674      1.33005
    201       6.2000      0.00000
    202       6.5413      0.00000
    203       6.5689      0.00000
    204       6.6445      0.00000
    205       6.8357      0.00000
    206       6.8826      0.00000
```

In the supercell's zone the valence edge lies at (−0.5, −0.5, −0.5), and the conduction edge at (−0.5, −0.5, −0.5). The gap at rest is 6.2000 − 5.3674 = 0.8326 eV, the energy is −878.2351 eV, and the root mean square force 0.024 eV/Å.

Vibrations mix levels that are closer than a phonon's energy, which here reaches 121 meV. So each edge is followed as the mean of a group of levels, cut off at the widest spacing that starts within 100 meV of the edge and ends beyond 35 meV. That is one level for the valence edge, at 5.3674 eV, and one level for the conduction edge, at 6.2000 eV. Their separation at rest is 0.8326 eV, and its change is taken as the gap's shift.

#### Small supercell at 300 K

Pattern 1, forward: 13 cycles, energy −876.1774 eV, root mean square force 0.958 eV/Å.

```
 k-point     2 :      -0.5000   -0.5000   -0.5000
  band No.  band energies     occupation
    195       3.8169      2.00000
    196       3.9552      2.00000
    197       4.5142      2.00000
    198       4.7236      2.00000
    199       4.9331      2.00000
    200       5.2550      0.01560
    201       6.1273      0.00000
    202       6.3753      0.00000
    203       6.4501      0.00000
    204       6.5019      0.00000
    205       6.7979      0.00000
    206       6.8415      0.00000
```

Pattern 1, reversed: 13 cycles, energy −876.2474 eV, root mean square force 0.864 eV/Å.

```
 k-point     2 :      -0.5000   -0.5000   -0.5000
  band No.  band energies     occupation
    195       3.7535      2.00000
    196       3.9197      2.00000
    197       4.6564      2.00000
    198       4.6939      2.00000
    199       4.9220      2.00000
    200       5.3842      1.18230
    201       6.1239      0.00000
    202       6.5008      0.00000
    203       6.5138      0.00000
    204       6.6708      0.00000
    205       6.7517      0.00000
    206       6.8941      0.00000
```

Pattern 2, forward: 14 cycles, energy −876.2368 eV, root mean square force 0.938 eV/Å.

```
 k-point     2 :      -0.5000   -0.5000   -0.5000
  band No.  band energies     occupation
    195       3.9220      2.00000
    196       4.1284      2.00000
    197       4.6397      2.00000
    198       4.8279      2.00000
    199       5.0275      2.00000
    200       5.2697      0.00000
    201       6.2719      0.00000
    202       6.4783      0.00000
    203       6.5696      0.00000
    204       6.6231      0.00000
    205       6.8253      0.00000
    206       6.9358      0.00000
```

Pattern 2, reversed: 13 cycles, energy −876.1604 eV, root mean square force 0.884 eV/Å.

```
 k-point     2 :      -0.5000   -0.5000   -0.5000
  band No.  band energies     occupation
    195       3.7436      2.00000
    196       3.8738      2.00000
    197       4.5626      2.00000
    198       4.6278      2.00000
    199       4.8403      2.00000
    200       5.3970      0.00000
    201       6.0902      0.00000
    202       6.3996      0.00000
    203       6.4991      0.00000
    204       6.6638      0.00000
    205       6.8096      0.00000
    206       6.8533      0.00000
```

| Pattern | Separation, forward (eV) | Reversed (eV) | Their mean (eV) | Less that at rest (meV) | Valence edge's shift (meV) | Conduction edge's shift (meV) |
| --- | --- | --- | --- | --- | --- | --- |
| 1 | 0.8723 | 0.7397 | 0.8060 | −26.6 | −47.8 | −74.4 |
| 2 | 1.0022 | 0.6932 | 0.8477 | +15.1 | −34.0 | −19.0 |

The mean shift of the gap is −5.8 meV, with a standard error of 20.8 meV over the 2 patterns.

### Wider groups of levels

Displacements also make the edge's levels repel those a little further out. That narrows the gap in the real crystal too, but a supercell holds only a few of those levels, and one that happens to lie close can push far too hard. In a flat band the outermost level is also just that of the site which the displacements favour most. The mean of a wider group, cut off at the widest spacing between 0.15 and 0.35 eV from the edge, has none of these effects among its own levels, real or not, though it keeps those with deeper ones, and may take in other bands that move differently. Its difference from the edge's own shift is counted as an error. In the main supercell the wide groups have 1 and 5 of the valence and conduction levels, whose means lie 0.9476 eV apart at rest. In the small supercell the wide groups have 1 and 1 of the valence and conduction levels, whose means lie 0.8326 eV apart at rest.

| Supercell | T (K) | Pattern | Separation, forward (eV) | Reversed (eV) | Their mean less that at rest (meV) |
| --- | --- | --- | --- | --- | --- |
| Main | 0 | 1 | 0.9500 | 0.8671 | −39.0 |
| Main | 0 | 2 | 0.8646 | 0.9429 | −43.8 |
| Main | 0 | 3 | 0.9236 | 0.7987 | −86.4 |
| Main | 300 | 1 | 0.9565 | 0.8675 | −35.6 |
| Main | 300 | 2 | 0.8715 | 0.9337 | −45.0 |
| Main | 300 | 3 | 0.9177 | 0.7900 | −93.7 |
| Main | 600 | 1 | 0.9450 | 0.8392 | −55.5 |
| Main | 600 | 2 | 0.8579 | 0.9065 | −65.4 |
| Main | 600 | 3 | 0.8914 | 0.7536 | −125.1 |
| Small | 300 | 1 | 0.8723 | 0.7397 | −26.6 |
| Small | 300 | 2 | 1.0022 | 0.6932 | +15.1 |

### The amplitudes against DFT's forces

The displaced supercells also test the amplitudes. DFT's forces F do the work W = −F·u against the displacements u, which for harmonic motion is twice the energy E above rest. So 2E − W/2 is the quadratic part of DFT's energy, which should equal the potential's harmonic energy, and W/2 − E is the quartic part.

| T (K) | Pattern | Potential's harmonic energy (eV) | E, mean of the pair (eV) | W, mean of the pair (eV) | Quadratic part (eV) | Quartic part (eV) |
| --- | --- | --- | --- | --- | --- | --- |
| 0 | 1 | 3.835 | 3.967 | 7.998 | 3.936 | 0.032 |
| 0 | 2 | 3.835 | 3.939 | 7.888 | 3.933 | 0.006 |
| 0 | 3 | 3.835 | 3.928 | 7.860 | 3.926 | 0.002 |
| 300 | 1 | 6.021 | 6.227 | 12.646 | 6.131 | 0.096 |
| 300 | 2 | 6.021 | 6.112 | 12.243 | 6.102 | 0.010 |
| 300 | 3 | 6.021 | 6.070 | 12.132 | 6.074 | −0.004 |
| 600 | 1 | 10.015 | 10.490 | 21.561 | 10.200 | 0.290 |
| 600 | 2 | 10.015 | 10.179 | 20.488 | 10.113 | 0.066 |
| 600 | 3 | 10.015 | 10.074 | 20.166 | 10.065 | 0.009 |

The mean work over twice the potential's mean harmonic energy is r = 1.032 at 0 K, r = 1.025 at 300 K and r = 1.035 at 600 K. A ratio above 1, from either part, means that DFT's own amplitudes would be smaller. Their squares, and with them the shift, go as 1/√r at 0 K and nearer to 1/r when warm.

### Polar waves longer than the supercell

A periodic supercell holds no wave longer than itself, and so misses the long-range field of those longitudinal optical phonons, which binds a free electron and a free hole. That part is added by Fröhlich's model, to lowest order, over a sphere of wave vectors with the volume of the supercell's zone. Its radius is q = (6π²/1599)^(1/3) = 0.3334 Å⁻¹. A phonon of energy ħω and strength s moves an edge of mass m into the gap by s (e²k/π) [(n + 1) arctan(q/k) + (n/2) ln|(q − k)/(q + k)|], where k = √(2mω/ħ), n is its Bose occupation and e² = 14.400 eV Å. The second term, for absorption, works against the first, so this part need not grow on warming. Its singularity at q = k is rounded off over a tenth of k.

The phonons and strengths are the poles of the inverse of the direction-averaged permittivity, from this structure's Born charges, modes at Γ and electronic permittivity, ε∞ = 8.009. Those three are taken from the calculation of the permittivity and Born charges, by perturbation theory and finite displacements. The strengths add up to 0.0646, which is 1/ε∞ less the inverse of the static permittivity. The bands' curvatures are second differences of VASP's r²SCAN levels in the relaxed structure, at each edge and 0.05 Å⁻¹ to either side of it:

| Inverse mass (1/mₑ) | Along x | Along y | Along z |
| --- | --- | --- | --- |
| Holes | 1.333 | 4.976 | 1.480 |
| Electrons | 1.522 | 0.987 | 0.609 |

The masses are the inverses of these. The formula is averaged over 400 directions d, along each of which the inverse mass is the sum of d²/m over x, y and z.

| Phonon (meV) | Strength s | Hole at 0 K (meV) | Electron at 0 K (meV) | Hole at 300 K (meV) | Electron at 300 K (meV) | Hole at 600 K (meV) | Electron at 600 K (meV) |
| --- | --- | --- | --- | --- | --- | --- | --- |
| 7.24 | 0.0002 | 0.0 | 0.1 | 0.2 | 0.3 | 0.3 | 0.5 |
| 8.75 | 0.0015 | 0.3 | 0.5 | 1.1 | 1.5 | 2.0 | 2.8 |
| 9.18 | 0.0004 | 0.1 | 0.1 | 0.3 | 0.4 | 0.5 | 0.7 |
| 11.20 | 0.0004 | 0.1 | 0.1 | 0.3 | 0.4 | 0.5 | 0.6 |
| 12.78 | 0.0001 | 0.0 | 0.1 | 0.1 | 0.1 | 0.2 | 0.2 |
| 14.36 | 0.0005 | 0.1 | 0.2 | 0.3 | 0.5 | 0.6 | 0.8 |
| 15.50 | 0.0001 | 0.0 | 0.1 | 0.1 | 0.1 | 0.1 | 0.2 |
| 16.27 | 0.0002 | 0.1 | 0.1 | 0.1 | 0.2 | 0.2 | 0.3 |
| 23.88 | 0.0007 | 0.2 | 0.3 | 0.4 | 0.5 | 0.6 | 0.8 |
| 24.77 | 0.0132 | 4.5 | 6.5 | 7.0 | 9.7 | 11.0 | 15.0 |
| 26.93 | 0.0004 | 0.1 | 0.2 | 0.2 | 0.3 | 0.3 | 0.4 |
| 29.22 | 0.0003 | 0.1 | 0.1 | 0.1 | 0.2 | 0.2 | 0.3 |
| 34.17 | 0.0016 | 0.6 | 0.9 | 0.8 | 1.1 | 1.2 | 1.6 |
| 34.78 | 0.0005 | 0.2 | 0.3 | 0.3 | 0.4 | 0.4 | 0.6 |
| 36.40 | 0.0047 | 1.9 | 2.7 | 2.5 | 3.4 | 3.5 | 4.8 |
| 43.49 | 0.0003 | 0.1 | 0.2 | 0.2 | 0.2 | 0.2 | 0.3 |
| 44.16 | 0.0016 | 0.7 | 1.0 | 0.9 | 1.2 | 1.2 | 1.6 |
| 49.14 | 0.0020 | 0.9 | 1.3 | 1.0 | 1.4 | 1.4 | 1.8 |
| 51.27 | 0.0009 | 0.4 | 0.6 | 0.5 | 0.7 | 0.6 | 0.9 |
| 62.04 | 0.0023 | 1.2 | 1.6 | 1.3 | 1.8 | 1.6 | 2.1 |
| 65.74 | 0.0004 | 0.2 | 0.3 | 0.2 | 0.3 | 0.3 | 0.3 |
| 80.84 | 0.0059 | 3.3 | 4.6 | 3.5 | 4.7 | 4.0 | 5.3 |
| 84.77 | 0.0001 | 0.1 | 0.1 | 0.1 | 0.1 | 0.1 | 0.1 |
| 87.94 | 0.0046 | 2.7 | 3.7 | 2.8 | 3.7 | 3.1 | 4.1 |
| 100.02 | 0.0017 | 1.0 | 1.4 | 1.0 | 1.4 | 1.1 | 1.5 |
| 105.76 | 0.0048 | 3.0 | 4.1 | 3.1 | 4.1 | 3.3 | 4.4 |
| 109.51 | 0.0125 | 7.9 | 10.7 | 8.0 | 10.7 | 8.7 | 11.4 |
| 122.98 | 0.0024 | 1.6 | 2.1 | 1.6 | 2.1 | 1.7 | 2.2 |
| Sum | 0.0646 | 31.8 | 43.8 | 37.7 | 51.5 | 48.9 | 65.5 |

Both edges move into the gap, so its shift is minus their sum. A band isn't parabolic over the whole sphere, so the sum is repeated with every mass halved and doubled, and the larger change is its error bar.

| T (K) | Shift of the gap (meV) | With the masses halved | Doubled | Error bar |
| --- | --- | --- | --- | --- |
| 0 | −75.6 | −57.6 | −96.4 | 20.7 |
| 300 | −89.2 | −68.3 | −112.3 | 23.1 |
| 600 | −114.4 | −88.9 | −139.8 | 25.5 |

Fröhlich's coupling constant, the sum of s e²k/2ħω averaged over directions, is 0.73 for holes and 1.10 for electrons with these masses. The carriers' calculation uses its own bands' thermally averaged masses and one effective phonon, so its constants differ.

### Thermal expansion

The supercells keep the static lattice. In the calculation of compression and biaxial strain, VASP's relaxations under pressure changed this polymorph's gap by dE/d ln V = 0.47 eV. The calculation of thermal expansion and heat capacity works to first order in the phonons' Grüneisen tensors, in the structure search's learned potential, which isn't PET-MAD. It gave the volume's expansion coefficient, in 10⁻⁶/K, as 15.0 at 100 K, 19.4 at 200 K, 21.6 at 300 K, 22.7 at 400 K and 23.7 at 600 K. That is joined by straight lines from zero at 0 K and integrated. This leaves out the expansion by zero-point motion, and takes the cell to swell in the shape in which it shrinks under pressure.

| T (K) | ΔV/V | Shift of the gap (meV) |
| --- | --- | --- |
| 300 | 0.00452 | 0.47 eV × 0.00452 = +2.1 |
| 600 | 0.01137 | 0.47 eV × 0.01137 = +5.3 |

### Error bars and the sum

The sampling error is the standard error over the patterns. The error from the choice of levels is the difference from the wide groups' mean shifts, of −56.4 meV at 0 K, −58.1 meV at 300 K and −82.0 meV at 600 K. The error from the size is the difference between the two supercells' wide groups at 300 K, |−58.1 − (−5.8)| = 52.3 meV, or that difference's standard error of 27.6 meV if it is more. It includes the smaller supercell's sampling noise and its coarser sum over the electrons' wave vectors, and tests no direction in which the two are equally long. At another temperature it is multiplied by the ratio of the wide groups' shifts, capped at 2. The error from the amplitudes is the shift times |1/√r − 1| at 0 K, and times |1/r − 1| above.

| T (K) | Sampling (meV) | Choice of levels (meV) | Supercell's size, by the wider groups (meV) | Amplitudes (meV) | In quadrature (meV) | DFT's restoring work over the harmonic one |
| --- | --- | --- | --- | --- | --- | --- |
| 0 | 5.5 | 13.4 | 50.8 | 0.7 | 52.8 | 1.03 |
| 300 | 9.9 | 9.7 | 52.3 | 1.2 | 54.1 | 1.02 |
| 600 | 17.1 | 1.2 | 73.9 | 2.8 | 75.9 | 1.04 |

The parts add up as follows, and their bars in quadrature.

| T (K) | In the supercell (meV) | By longer polar waves (meV) | By expansion (meV) | In all (meV) |
| --- | --- | --- | --- | --- |
| 0 | −43 ± 53 | −76 ± 21 | 0 | −119 ± 57 |
| 300 | −48 ± 54 | −89 ± 23 | +2 | −135 ± 59 |
| 600 | −83 ± 76 | −114 ± 25 | +5 | −192 ± 80 |

Between 300 and 600 K the slope is (−192 − (−135))/300 = −0.190 meV/K. The patterns' own slopes in the supercell are −0.097, −0.075 and −0.175 meV/K, with a standard error of 0.030. The errors from the levels, the size and the amplitudes change between those temperatures by 0.028, 0.072 and 0.006 meV/K, and all four in quadrature give ±0.083 meV/K.

If one phonon of energy E did it all, the supercell's shift would be A coth(E/2kT). A least-squares fit to the three temperatures gives A = −41.5 meV and E = 57.6 meV, and misses by at most 3.1 meV. Fitted one at a time, the patterns give 58.4, 79.7 and 45.1 meV, a standard error of 10.1. Fitted in the same way, the wider groups of levels give 85.6. The supercell's mean phonon has 43.0 meV.

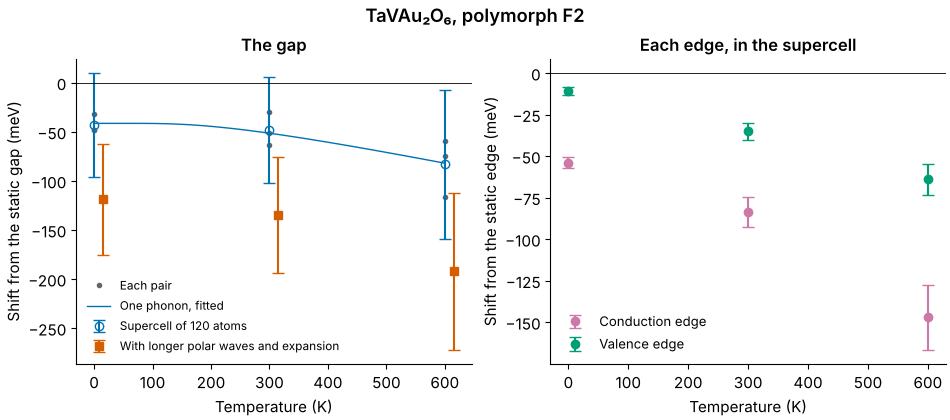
The gap's shift from its value with the atoms at rest, with its error bars (left), and each edge's shift in the main supercell, with its standard error (right). Points of one temperature are set a little apart.

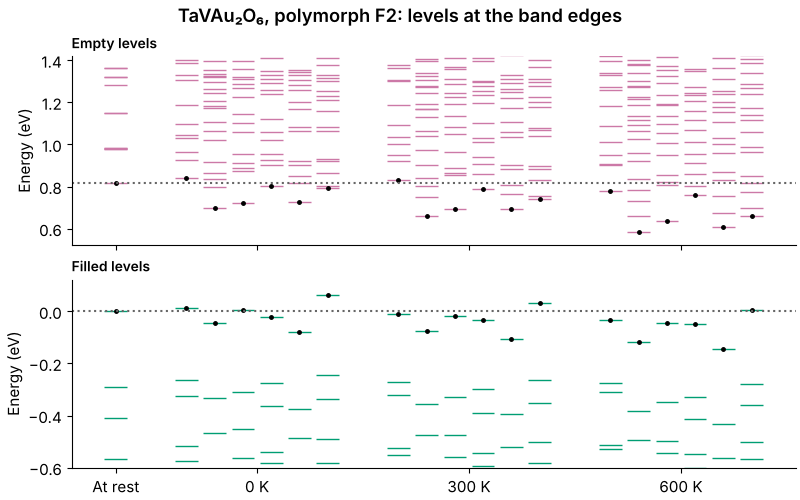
The levels at each band edge's wave vector in the main supercell, at rest and in each displaced arrangement that is used, measured from the highest filled level at rest. Black dots are the means that stand for the edges, and the dotted lines are those at rest.

### Limits

No bar covers the functional's error in the coupling, or the error of the expansion's part. Self-trapping and spin–orbit coupling are left out. Each edge is followed at one wave vector, and another may pass it.

The longer polar waves' part is for a free electron and a free hole, and would be smaller for a bound pair. Its bar is from halving and doubling the masses.

The expansion by zero-point motion is left out.

### Wall time and hardware

Phonons by finite displacements in PET-MAD, supercells of 120 and 40 atoms: 90 s of wall time on 16 virtual x86-64 CPUs (AMD EPYC), loading included
VASP, r²SCAN+rVV10, self-consistent supercell of 120 atoms: a median of 37 min of wall time each (16 to 97 over 19 runs, to the nearest minute), on 60 virtual x86-64 CPUs of shared hosts
VASP, r²SCAN+rVV10, self-consistent supercell of 40 atoms: a median of 3 min of wall time each (2 to 11 over 5 runs, to the nearest minute), on 60 virtual x86-64 CPUs of shared hosts
